# Growing a film: the amorphous limit and substrates: Zn3BP3O12, polymorph S1

The nominal charges in Zn3BP3O12 are Zn +2, B +3, P +5 and O -2.

Five copies of S1, of 114 atoms each, were melted in the learned potential at 4000 K, which is superheated and no melting point, and held there for 8 ps. Each liquid was relaxed as it stood, and also cooled from 3000 to 800 K at 68.8 K/ps and then relaxed.

To melt it, the crystal was expanded and heated in steps. The slowest element's mean square displacement in each step, as the median of the five, and then in each held liquid over its second half:
```
1200 K  0.29 Å²
1600 K  0.46 Å²
2000 K  0.54 Å²
2500 K  1.38 Å²
3200 K  2.58 Å²
4000 K  9.34 Å²
in the liquids: 18.1 25.5 17.0 13.5 16.0 Å²
```

Energies in meV/atom at 0 K. Strongest Bragg peak (S1 has 0.26; above 0.5 not counted as a glass, a test that a recrystallised sample would pass here). Share of the nominal anions bonded to another one.
```
melt  quench   E - E(S1)  V/V(S1)  Bragg peak  paired anions
   1  at once     +160.8     1.26        0.11           0.00
   2  at once     +155.7     1.21        0.10           0.00
   3  at once     +111.5     1.11        0.14           0.00
   4  at once     +140.6     1.22        0.14           0.00
   5  at once     +136.4     1.15        0.12           0.00
   1  cooled       +94.9     1.21        0.17           0.00
   2  cooled       +82.9     1.21        0.13           0.00
   3  cooled      +127.7     1.24        0.12           0.03
   4  cooled       +85.2     1.19        0.19           0.00
   5  cooled       +67.8     1.13        0.23           0.00
at once: 5 glasses, lowest +111.5, mean +141.0, standard deviation 19.4
cooled: 5 glasses, lowest +67.8, mean +91.7, standard deviation 22.3
```

The samples are small and were cooled in picoseconds, so a real amorphous film would lie lower, and the limit is an upper bound. The standard deviation is between melts, and leaves out the error of the potential. Only lattices were compared, with nothing calculated of the interface or of reactions at it. Matches in large cells often arise by chance.

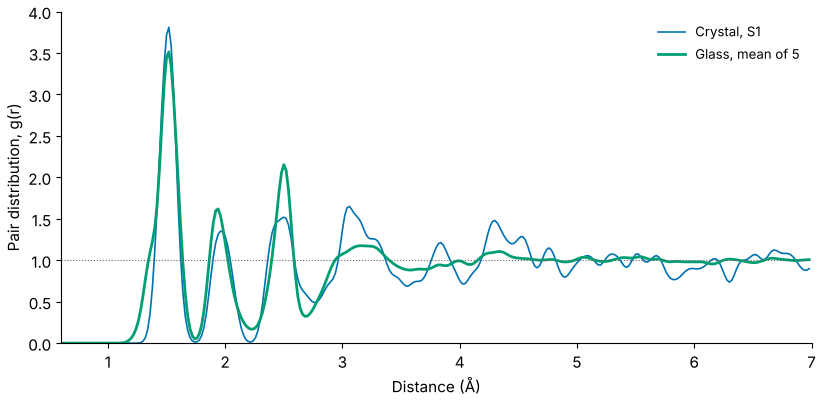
The pair distribution of all atoms in S1 and in the cooled glasses, broadened by 0.05 Å.

Each close polymorph's matches follow. Planes are indexed in the conventional cell on the first line, and a positive strain stretches the film.

```
S1: Cc, a b c 7.078 14.018 8.692, angles 90.0 101.3 90.0, from DFT
substrate  face        film plane  cells, film:substrate  area (Å²)  film's strains (%)
MgF2       (1 1 0)     (0 2 1)                       1:4       78.8  +1.67 -0.82
GaP        (0 0 1)     (1 1 1)                       1:6       88.8  -0.37 -2.05
Si         (0 0 1)     (1 1 1)                       1:6       88.6  -0.46 -2.13
CaF2       (0 0 1)     (1 1 1)                       1:6       87.9  -0.86 -2.52
KTaO3      (1 1 0)     (1 1 1)                       1:4       89.7  +1.43 -2.77
SrTiO3     (0 0 1)     (1 1 1)                       1:6       91.1  +0.95 -0.75
substrates that match: 12 of 29, the first 6 shown
```

```
S3: P1, a b c 4.493 12.188 12.211, angles 103.9 99.0 100.2, from DFT, at this ordering's positions with shared sites taken as one
substrate  face        film plane  cells, film:substrate  area (Å²)  film's strains (%)
CdTe       (1 1 1)     (0 0 1)                       1:3       55.3  +2.72 -0.14
NaCl       (0 0 1)     (0 1 0)                       2:7      107.9  +1.93 -2.37
BaF2       (1 1 0)     (0 0 1)                       2:4      107.5  +2.83 -2.98
substrates that match: 3 of 29
```

```
S7: P1, a b c 6.598 8.351 9.019, angles 110.2 104.8 106.1, from DFT
substrate  face        film plane  cells, film:substrate  area (Å²)  film's strains (%)
MgO        (0 0 1)     (0 0 1)                       1:6       52.6  +1.80 -2.42
Cu         (1 1 1)     (1 -1 0)                     1:13       71.4  +0.88 -0.16
SiC        (0 0 0 1)   (1 -1 0)                      1:9       73.6  +2.48 +1.42
LiF        (0 0 1)     (1 0 0)                       1:9       71.2  +2.50 -1.73
LiNbO3     (0 0 0 1)   (1 -1 0)                      1:3       68.0  -1.54 -2.56
Al2O3      (1 1 -2 0)  (1 0 0)                       1:2       71.1  +2.99 -2.33
substrates that match: 16 of 29, the first 6 shown
```

```
S13: P1, a b c 4.646 6.448 7.604, angles 112.4 97.1 92.5, from DFT
substrate  face        film plane  cells, film:substrate  area (Å²)  film's strains (%)
CdTe       (1 1 0)     (0 0 1)                       1:1       30.1  +2.66 -2.06
MgO        (0 0 1)     (0 1 0)                       2:8       70.1  +0.76 -0.75
InP        (0 0 1)     (0 1 0)                       2:4       69.3  +0.17 -1.32
Au         (1 1 1)     (1 0 0)                      2:12       87.5  -0.67 -2.83
Al2O3      (1 1 -2 0)  (0 1 1)                       2:3      106.6  +0.86 -2.57
Pt         (1 1 1)     (1 0 -1)                     2:15      100.2  +2.13 -2.61
substrates that match: 7 of 29, the first 6 shown
```

```
S9: Cc, a b c 6.974 14.445 8.772, angles 90.0 100.9 90.0, from DFT
substrate  face        film plane  cells, film:substrate  area (Å²)  film's strains (%)
LiF        (0 0 1)     (1 1 -1)                     1:10       79.1  +1.82 -1.71
MgF2       (1 1 0)     (0 2 1)                       1:4       78.8  +2.92 -2.39
CdTe       (1 1 1)     (1 1 1)                       1:5       92.1  +0.61 -1.60
NaCl       (0 0 1)     (1 1 1)                       1:6       92.4  +1.79 -2.41
Ge         (1 1 0)     (1 1 1)                       1:4       90.4  +0.16 -2.99
substrates that match: 5 of 29
```

```
S16: P1, a b c 4.490 12.055 12.866, angles 68.0 82.9 81.1, from DFT
substrate  face        film plane  cells, film:substrate  area (Å²)  film's strains (%)
TiO2       (0 0 1)     (0 1 1)                       1:3       63.0  +2.34 -1.67
MgF2       (0 0 1)     (0 1 1)                       1:3       63.3  +2.62 -1.40
MgO        (0 0 1)     (0 0 1)                      2:12      105.2  +0.71 -2.37
SrTiO3     (0 0 1)     (0 0 1)                       2:7      106.3  +2.44 -2.98
Cu         (1 1 1)     (0 1 0)                      2:21      115.3  +1.43 -0.86
Ge         (0 0 1)     (0 1 0)                       2:7      111.9  -0.08 -2.33
substrates that match: 9 of 29, the first 6 shown
```

```
S17: P1, a b c 4.502 12.104 12.486, angles 106.9 98.8 98.4, from DFT
substrate  face        film plane  cells, film:substrate  area (Å²)  film's strains (%)
MgO        (0 0 1)     (0 0 1)                      2:12      105.2  -0.15 -2.33
CdTe       (1 1 0)     (0 1 1)                       1:3       90.3  +2.49 -1.00
NaCl       (0 0 1)     (0 1 0)                       2:7      107.9  -0.35 -2.60
TiO2       (0 0 1)     (0 1 -2)                      1:5      105.0  +2.87 -2.10
KTaO3      (0 0 1)     (0 1 0)                       2:7      111.0  +1.09 -1.20
LiF        (0 0 1)     (0 1 0)                      2:14      110.7  +0.96 -1.31
substrates that match: 8 of 29, the first 6 shown
```

```
S18: Cc, a b c 7.204 13.905 8.647, angles 90.0 101.8 90.0, from DFT
substrate  face        film plane  cells, film:substrate  area (Å²)  film's strains (%)
MgF2       (1 1 0)     (0 2 1)                       1:4       78.8  +0.98 -1.17
GaP        (0 0 1)     (1 1 1)                       1:6       88.8  -0.21 -2.28
Si         (0 0 1)     (1 1 1)                       1:6       88.6  -0.29 -2.36
Pt         (1 1 1)     (0 2 1)                      1:12       80.2  +2.41 -0.76
CaF2       (0 0 1)     (1 1 1)                       1:6       87.9  -0.69 -2.75
SrTiO3     (0 0 1)     (1 1 1)                       1:6       91.1  +1.11 -0.98
substrates that match: 12 of 29, the first 6 shown
```

```
S14: P1, a b c 7.218 7.889 8.709, angles 85.6 79.5 62.8, from DFT
substrates that match: 0 of 29
```

```
S19: P1, a b c 7.211 7.852 8.675, angles 86.2 80.3 63.7, from DFT
substrate  face        film plane  cells, film:substrate  area (Å²)  film's strains (%)
LiF        (0 0 1)     (0 1 0)                      2:15      118.6  -1.35 -2.50
substrates that match: 1 of 29
```

Those substrates' conventional cells, in Å, as relaxed in r²SCAN+rVV10:
```
MgF2     P4_2/mnm  4.595 4.595 3.030
GaP      F-43m     5.439 5.439 5.439
Si       Fd-3m     5.434 5.434 5.434
CaF2     Fm-3m     5.413 5.413 5.413
KTaO3    Pm-3m     3.982 3.982 3.982
SrTiO3   Pm-3m     3.897 3.897 3.897
CdTe     F-43m     6.523 6.523 6.523
NaCl     Fm-3m     5.551 5.551 5.551
BaF2     Fm-3m     6.166 6.166 6.166
MgO      Fm-3m     4.187 4.187 4.187
Cu       Fm-3m     3.561 3.561 3.561
SiC      P6_3mc    3.074 3.074 10.063
LiF      Fm-3m     3.977 3.977 3.977
LiNbO3   R3c       5.115 5.115 13.844
Al2O3    R-3c      4.750 4.750 12.962
InP      F-43m     5.887 5.887 5.887
Au       Fm-3m     4.103 4.103 4.103
Pt       Fm-3m     3.929 3.929 3.929
Ge       Fd-3m     5.654 5.654 5.654
TiO2     P4_2/mnm  4.583 4.583 2.951
```
